# The electronic structure of K3TaNbRuO9, state by state (part 1 of 2)

The nominal charges in K3TaNbRuO9 are K +1, Ta +5, Nb +5, Ru +5 and O -2. A search with a learned interatomic potential found its low states, of which a few were chosen to stand for the rest. The states were relaxed in DFT (VASP 6.6.1, r²SCAN+rVV10, PAW, a cutoff of 600 eV, no spin-orbit coupling and no U), keeping their symmetry. They were picked by the potential's energies, as the lowest states of the close polymorphs and of some unlike ones, with samples of the orderings, so some low states are left out. The relaxations used a coarser k-mesh than the final energies and bands. Spins started parallel, so other magnetic orders weren't tried here. A structure is given by its space group, its conventional cell in Å and degrees, and one atom of each site, with its Wyckoff position and fractional coordinates. Wave vectors and meshes refer to the primitive cell that was calculated, which isn't always the one printed. An atom's neighbours are those within 1.2 times the distance of its nearest, with each distance scaled by the two atoms' covalent radii, and any within the sum of those radii.

F1-11, an ordering of polymorph F1, has 45 atoms in the cell that was calculated.
Its relaxation, from the learned potential's structure, with the volume in Å³/atom, the pressure in GPa, the largest force in eV/Å and the energy in meV/atom above the last step's:
12.246 +2.07 1.175 +3.78
12.381 -0.11 0.963 +1.88
12.382 -0.18 0.253 +0.28
12.367 +0.02 0.156 +0.22
12.368 +0.08 0.071 +0.18
12.377 -0.01 0.053 +0.15
12.383 -0.06 0.065 +0.11
12.384 +0.07 0.088 +0.08
12.390 -0.02 0.082 +0.04
12.386 -0.02 0.061 +0.01
12.383 +0.08 0.029 0.00
Relaxed:
P1; a 8.826, b 8.857, c 8.857, α 66.4, β 66.3, γ 66.5
K 0.999 0.001 0.003
K 0.109 0.784 0.445
K 0.217 0.558 0.895
K 0.326 0.334 0.336
K 0.440 0.114 0.781
K 0.551 0.893 0.226
K 0.664 0.672 0.667
K 0.779 0.447 0.115
K 0.892 0.225 0.553
Ta 0.052 0.394 0.721
Ta 0.383 0.730 0.055
Ta 0.605 0.283 0.946
Nb 0.716 0.066 0.390
Nb 0.832 0.839 0.833
Nb 0.495 0.513 0.501
Ru 0.940 0.618 0.279
Ru 0.162 0.173 0.166
Ru 0.274 0.951 0.612
O 0.945 0.110 0.281
O 0.835 0.826 0.337
O 0.666 0.165 0.170
O 0.057 0.889 0.726
O 0.946 0.608 0.783
O 0.779 0.941 0.617
O 0.163 0.666 0.172
O 0.057 0.381 0.228
O 0.890 0.718 0.065
O 0.279 0.443 0.615
O 0.168 0.164 0.670
O 0.999 0.500 0.504
O 0.385 0.222 0.061
O 0.275 0.947 0.115
O 0.111 0.275 0.951
O 0.498 0.999 0.504
O 0.387 0.724 0.560
O 0.223 0.051 0.397
O 0.610 0.777 0.949
O 0.498 0.502 0.003
O 0.331 0.836 0.834
O 0.724 0.556 0.391
O 0.612 0.276 0.447
O 0.443 0.612 0.280
O 0.832 0.332 0.839
O 0.722 0.054 0.894
O 0.556 0.387 0.725
K has 12 O at 2.72–2.86 Å; Ta has 6 O at 1.93–2.06 Å; Nb has 6 O at 1.89–2.11 Å; Ru has 6 O at 1.87–2.08 Å.
By those neighbours, the K polyhedra share corners and faces with one another and form a three-dimensional network; the Ta polyhedra share corners with one another and form isolated groups; the Nb polyhedra share corners with one another and form isolated groups; the Ru polyhedra share corners with one another and form isolated groups. All the bonds between cations and anions together form a three-dimensional network.

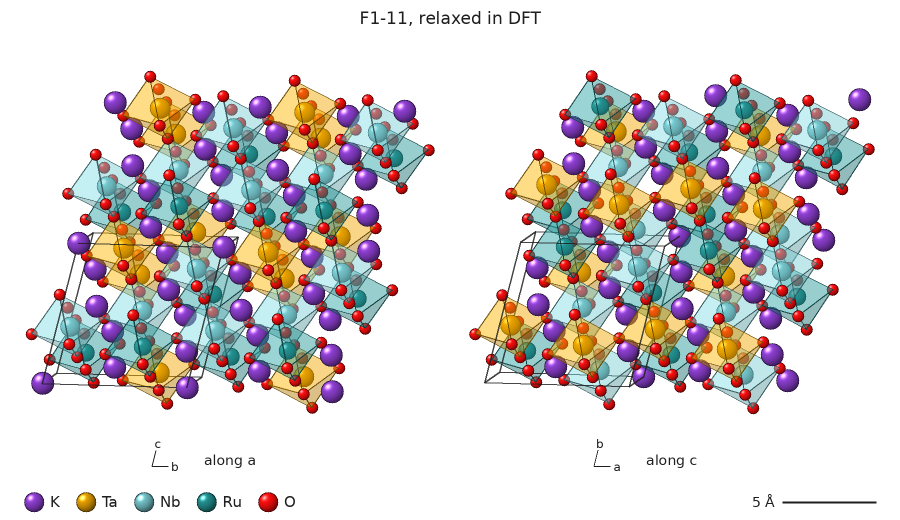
F1-11, relaxed in DFT, seen along a (left) and along c (right), with its conventional cell outlined. Polyhedra are drawn round Ta, Nb and Ru, and the bonds of K are left out.

Volume 12.38 Å³/atom. Energy +3.1 meV/atom above DFT's lowest, where the learned potential had +3.3 above its own lowest of these.
On the final k-mesh, 3×3×3, the largest force is 0.066 eV/Å.
The gap is 0.34 eV, and the smallest direct one 0.92 eV.
The valence top lies at k = (0.333, 0.000, 0.000) in the calculated cell's axes in the up spin, and is 50% O p and 48% Ru d. Its inverse masses along x, y and z are 0.13, 0.34 and 0.51 per electron mass.
The conduction bottom lies at k = (0.000, 0.000, 0.000) in the calculated cell's axes in the down spin, and is 60% Ru d, 15% O p, 12% Nb d and 9% Ta d. Its inverse masses along x, y and z are 1.11, 2.92 and 2.00 per electron mass.
The net moment's size is 9.00 μB for the 45 atoms, with O 0.01 to 0.35 and Ru 1.84 to 1.85 in the atoms' spheres.
The relaxation and the bands in r²SCAN+rVV10 took 6631 s on 60 CPU cores (Intel(R) Xeon(R) Processor).
The density of states per eV and atom, smeared by 0.1 eV, against the energy in eV from the valence top. An orbital's share counts only what lies in the atoms' spheres. Energies with no states are left out. Columns: total, O p, K s, K d, Nb d, Ru d, Ta d, up, down.
-7.2: 0.01 0.00 0.00 0.00 0.00 0.00 0.00 0.01 0.00
-7.0: 0.13 0.06 0.00 0.00 0.00 0.04 0.00 0.13 0.00
-6.8: 0.24 0.11 0.00 0.00 0.01 0.07 0.01 0.17 0.06
-6.6: 0.36 0.18 0.00 0.00 0.02 0.09 0.02 0.15 0.21
-6.4: 0.30 0.15 0.00 0.00 0.02 0.06 0.02 0.13 0.18
-6.2: 0.27 0.14 0.00 0.00 0.02 0.03 0.02 0.11 0.16
-6.0: 0.35 0.18 0.00 0.00 0.02 0.04 0.03 0.21 0.14
-5.8: 0.51 0.24 0.00 0.00 0.03 0.08 0.04 0.33 0.18
-5.6: 0.45 0.19 0.00 0.00 0.02 0.09 0.02 0.34 0.11
-5.4: 0.50 0.22 0.00 0.00 0.02 0.10 0.02 0.35 0.14
-5.2: 0.49 0.22 0.00 0.00 0.02 0.09 0.02 0.30 0.19
-5.0: 0.43 0.21 0.00 0.00 0.02 0.06 0.02 0.22 0.21
-4.8: 0.50 0.25 0.01 0.00 0.02 0.04 0.03 0.17 0.32
-4.6: 0.52 0.26 0.01 0.00 0.02 0.04 0.03 0.19 0.34
-4.4: 0.64 0.32 0.01 0.00 0.03 0.04 0.03 0.31 0.32
-4.2: 0.67 0.34 0.01 0.00 0.03 0.04 0.03 0.32 0.35
-4.0: 0.73 0.38 0.01 0.01 0.03 0.05 0.03 0.36 0.37
-3.8: 0.79 0.42 0.00 0.01 0.03 0.04 0.03 0.39 0.40
-3.6: 0.90 0.50 0.00 0.01 0.03 0.04 0.04 0.41 0.49
-3.4: 0.84 0.48 0.00 0.01 0.03 0.02 0.04 0.36 0.48
-3.2: 0.56 0.33 0.00 0.01 0.02 0.01 0.02 0.24 0.31
-3.0: 0.36 0.22 0.00 0.00 0.01 0.01 0.01 0.15 0.21
-2.8: 0.35 0.22 0.00 0.00 0.01 0.01 0.01 0.19 0.16
-2.6: 0.41 0.27 0.00 0.00 0.01 0.01 0.01 0.26 0.15
-2.4: 0.58 0.38 0.01 0.00 0.01 0.01 0.01 0.33 0.25
-2.2: 0.75 0.50 0.01 0.01 0.01 0.01 0.01 0.47 0.28
-2.0: 0.97 0.67 0.00 0.01 0.01 0.01 0.01 0.58 0.39
-1.8: 1.12 0.79 0.00 0.01 0.01 0.01 0.01 0.60 0.52
-1.6: 0.95 0.69 0.00 0.01 0.00 0.01 0.00 0.36 0.59
-1.4: 0.73 0.53 0.00 0.01 0.00 0.01 0.00 0.28 0.45
-1.2: 0.58 0.43 0.00 0.00 0.00 0.01 0.00 0.29 0.28
-1.0: 0.54 0.39 0.00 0.00 0.00 0.03 0.00 0.28 0.26
-0.8: 0.51 0.34 0.00 0.00 0.00 0.05 0.00 0.28 0.23
-0.6: 0.35 0.22 0.00 0.00 0.00 0.06 0.00 0.17 0.19
-0.4: 0.27 0.14 0.00 0.00 0.00 0.08 0.00 0.21 0.06
-0.2: 0.23 0.10 0.00 0.00 0.00 0.09 0.00 0.23 0.00
0.0: 0.12 0.05 0.00 0.00 0.00 0.05 0.00 0.12 0.00
0.2: 0.01 0.00 0.00 0.00 0.00 0.00 0.00 0.01 0.00
0.4: 0.05 0.01 0.00 0.00 0.00 0.03 0.00 0.00 0.05
0.6: 0.06 0.01 0.00 0.00 0.00 0.03 0.00 0.00 0.06
0.8: 0.14 0.03 0.00 0.00 0.01 0.07 0.00 0.00 0.14
1.0: 0.13 0.03 0.00 0.00 0.01 0.07 0.00 0.00 0.13
1.2: 0.13 0.03 0.00 0.00 0.00 0.07 0.00 0.00 0.13
1.4: 0.13 0.03 0.00 0.00 0.00 0.07 0.00 0.00 0.13
1.6: 0.12 0.03 0.00 0.00 0.00 0.07 0.00 0.00 0.12
1.8: 0.19 0.05 0.00 0.00 0.00 0.11 0.00 0.00 0.19
2.0: 0.05 0.01 0.00 0.00 0.00 0.03 0.00 0.01 0.04
2.2: 0.07 0.01 0.00 0.00 0.00 0.04 0.00 0.07 0.00
2.4: 0.08 0.01 0.00 0.00 0.01 0.03 0.01 0.08 0.00
2.6: 0.11 0.02 0.00 0.00 0.03 0.03 0.01 0.09 0.02
2.8: 0.22 0.04 0.00 0.00 0.07 0.04 0.03 0.13 0.09
3.0: 0.35 0.06 0.00 0.00 0.10 0.07 0.04 0.19 0.16
3.2: 0.38 0.07 0.00 0.00 0.12 0.08 0.04 0.20 0.18
3.4: 0.40 0.08 0.00 0.00 0.14 0.07 0.04 0.19 0.21
3.6: 0.35 0.07 0.00 0.00 0.13 0.05 0.03 0.15 0.20
3.8: 0.33 0.07 0.00 0.00 0.11 0.06 0.04 0.17 0.16
4.0: 0.42 0.09 0.00 0.00 0.14 0.07 0.05 0.18 0.24
4.2: 0.38 0.08 0.00 0.00 0.11 0.05 0.07 0.17 0.21
4.4: 0.36 0.08 0.00 0.00 0.06 0.04 0.12 0.21 0.15
4.6: 0.40 0.08 0.00 0.00 0.06 0.04 0.15 0.21 0.19
4.8: 0.50 0.10 0.00 0.00 0.05 0.04 0.23 0.24 0.27
5.0: 0.22 0.04 0.00 0.00 0.02 0.02 0.10 0.06 0.16
5.2: 0.28 0.06 0.00 0.00 0.02 0.03 0.13 0.13 0.16
5.4: 0.35 0.07 0.00 0.00 0.04 0.02 0.17 0.16 0.19
5.6: 0.10 0.02 0.00 0.00 0.01 0.00 0.05 0.02 0.07
6.6: 0.06 0.01 0.00 0.00 0.03 0.00 0.01 0.05 0.02
6.8: 0.14 0.01 0.00 0.00 0.07 0.00 0.02 0.06 0.08
7.0: 0.06 0.01 0.00 0.00 0.03 0.00 0.01 0.03 0.03
7.2: 0.16 0.02 0.00 0.00 0.07 0.00 0.03 0.09 0.07
7.4: 0.18 0.02 0.01 0.00 0.08 0.00 0.03 0.10 0.09
7.6: 0.21 0.03 0.02 0.00 0.08 0.01 0.02 0.11 0.10
7.8: 0.15 0.02 0.03 0.00 0.05 0.00 0.01 0.06 0.09
8.0: 0.06 0.01 0.01 0.01 0.01 0.00 0.00 0.02 0.04
8.2: 0.09 0.01 0.01 0.01 0.02 0.00 0.01 0.06 0.03
8.4: 0.28 0.03 0.03 0.05 0.04 0.00 0.04 0.15 0.13
8.6: 0.31 0.03 0.03 0.07 0.04 0.00 0.03 0.15 0.16
8.8: 0.27 0.03 0.06 0.04 0.03 0.00 0.03 0.14 0.13
9.0: 0.30 0.03 0.04 0.08 0.02 0.00 0.03 0.15 0.15
9.2: 0.43 0.04 0.03 0.15 0.02 0.00 0.03 0.23 0.19
9.4: 0.56 0.05 0.07 0.20 0.02 0.00 0.03 0.29 0.27

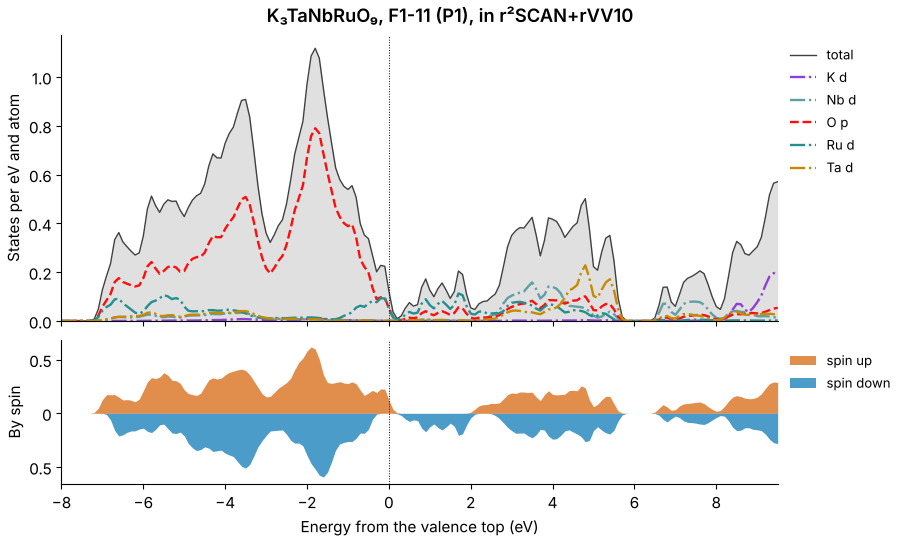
Density of states of F1-11, smeared by 0.1 eV. The gap on the k-mesh is 0.34 eV. The valence top has most weight on O p, and the conduction bottom on Ru d. No bands along a path were calculated for this cell of 45 atoms.

F1-26, an ordering of polymorph F1, has 45 atoms in the cell that was calculated.
Its relaxation, from the learned potential's structure, with the volume in Å³/atom, the pressure in GPa, the largest force in eV/Å and the energy in meV/atom above the last step's:
12.241 +2.24 1.107 +6.61
12.330 +0.33 0.166 +0.69
12.355 +0.02 0.097 +0.51
12.366 -0.08 0.078 +0.42
12.374 -0.06 0.111 +0.30
12.382 +0.05 0.092 +0.20
12.384 +0.04 0.077 +0.12
12.383 +0.02 0.063 +0.05
12.386 +0.07 0.041 +0.02
12.394 -0.04 0.024 0.00
Relaxed:
P1; a 8.839, b 8.841, c 8.867, α 66.3, β 66.5, γ 66.5
K 0.992 0.997 0.007
K 0.555 0.218 0.894
K 0.106 0.449 0.778
K 0.668 0.669 0.666
K 0.217 0.886 0.558
K 0.777 0.105 0.447
K 0.332 0.333 0.336
K 0.884 0.561 0.224
K 0.443 0.778 0.115
Ta 0.272 0.613 0.951
Ta 0.388 0.055 0.727
Ta 0.943 0.279 0.615
Nb 0.166 0.164 0.173
Nb 0.721 0.393 0.058
Nb 0.498 0.503 0.505
Ru 0.608 0.947 0.285
Ru 0.829 0.836 0.839
Ru 0.054 0.721 0.394
O 0.719 0.885 0.051
O 0.663 0.161 0.170
O 0.827 0.831 0.331
O 0.277 0.108 0.944
O 0.217 0.386 0.058
O 0.388 0.052 0.225
O 0.829 0.330 0.835
O 0.775 0.610 0.945
O 0.942 0.274 0.113
O 0.383 0.555 0.725
O 0.330 0.832 0.834
O 0.494 0.499 0.002
O 0.940 0.776 0.608
O 0.886 0.052 0.724
O 0.049 0.722 0.889
O 0.499 0.997 0.497
O 0.441 0.278 0.611
O 0.611 0.942 0.777
O 0.052 0.219 0.391
O 0.997 0.498 0.502
O 0.165 0.164 0.667
O 0.607 0.443 0.278
O 0.551 0.724 0.390
O 0.717 0.388 0.557
O 0.161 0.666 0.171
O 0.107 0.939 0.281
O 0.269 0.612 0.445
K has 12 O at 2.71–2.87 Å; Ta has 6 O at 1.93–2.05 Å; Nb has 6 O at 1.93–2.07 Å; Ru has 6 O at 1.88–2.11 Å.
By those neighbours, the K polyhedra share corners and faces with one another and form a three-dimensional network; the Ta polyhedra share corners with one another and form isolated groups; the Nb polyhedra share corners with one another and form isolated groups; the Ru polyhedra share corners with one another and form chains. All the bonds between cations and anions together form a three-dimensional network.

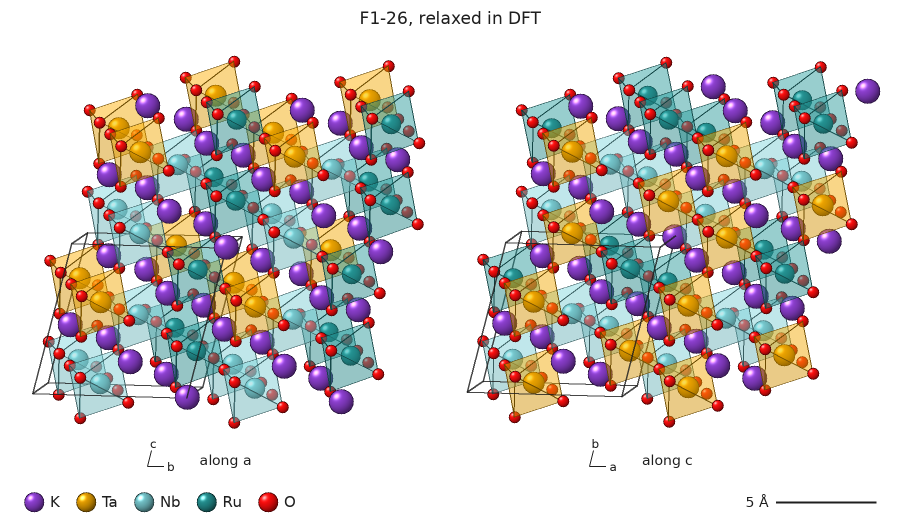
F1-26, relaxed in DFT, seen along a (left) and along c (right), with its conventional cell outlined. Polyhedra are drawn round Ta, Nb and Ru, and the bonds of K are left out.

Volume 12.39 Å³/atom. Energy +6.4 meV/atom above DFT's lowest, where the learned potential had +5.2 above its own lowest of these.
On the final k-mesh, 5×5×5, the largest force is 0.029 eV/Å.
The gap is 0.33 eV, and the smallest direct one 0.87 eV.
The valence top lies at k = (0.400, 0.000, 0.000) in the calculated cell's axes in the up spin, and is 49% O p and 48% Ru d. Its inverse masses along x, y and z are 0.17, 0.60 and 0.16 per electron mass.
The conduction bottom lies at k = (0.000, 0.000, 0.000) in the calculated cell's axes in the down spin, and is 60% Ru d, 22% O p, 8% Ta d and 8% Nb d. Its inverse masses along x, y and z are 2.15, 1.47 and 0.73 per electron mass.
The net moment's size is 9.00 μB for the 45 atoms, with O 0.01 to 0.34 and Ru 1.83 to 1.85 in the atoms' spheres.
The relaxation and the bands in r²SCAN+rVV10 took 13339 s on 60 CPU cores (AMD EPYC).
The density of states per eV and atom, smeared by 0.1 eV, against the energy in eV from the valence top. An orbital's share counts only what lies in the atoms' spheres. Energies with no states are left out. Columns: total, O p, K s, K d, Ru d, Nb d, Ta d, up, down.
-7.2: 0.02 0.01 0.00 0.00 0.01 0.00 0.00 0.02 0.00
-7.0: 0.13 0.06 0.00 0.00 0.05 0.00 0.00 0.13 0.00
-6.8: 0.22 0.10 0.00 0.00 0.07 0.01 0.01 0.15 0.08
-6.6: 0.31 0.15 0.00 0.00 0.08 0.01 0.02 0.12 0.19
-6.4: 0.28 0.14 0.00 0.00 0.05 0.01 0.02 0.13 0.16
-6.2: 0.27 0.14 0.00 0.00 0.03 0.02 0.02 0.12 0.16
-6.0: 0.37 0.19 0.00 0.00 0.04 0.03 0.03 0.22 0.15
-5.8: 0.49 0.23 0.00 0.00 0.08 0.03 0.03 0.33 0.16
-5.6: 0.46 0.21 0.00 0.00 0.08 0.02 0.03 0.33 0.14
-5.4: 0.47 0.22 0.00 0.00 0.09 0.02 0.03 0.33 0.14
-5.2: 0.46 0.21 0.00 0.00 0.08 0.02 0.02 0.29 0.17
-5.0: 0.48 0.22 0.01 0.00 0.09 0.02 0.02 0.27 0.21
-4.8: 0.46 0.23 0.01 0.00 0.04 0.02 0.02 0.16 0.30
-4.6: 0.53 0.27 0.01 0.00 0.04 0.02 0.03 0.21 0.32
-4.4: 0.64 0.32 0.01 0.00 0.05 0.03 0.03 0.31 0.34
-4.2: 0.68 0.35 0.01 0.00 0.04 0.03 0.03 0.33 0.34
-4.0: 0.75 0.39 0.01 0.01 0.04 0.03 0.04 0.36 0.39
-3.8: 0.81 0.43 0.00 0.01 0.04 0.03 0.04 0.38 0.43
-3.6: 0.82 0.45 0.00 0.01 0.04 0.03 0.04 0.37 0.46
-3.4: 0.80 0.45 0.00 0.01 0.03 0.03 0.03 0.35 0.45
-3.2: 0.60 0.35 0.00 0.01 0.02 0.02 0.02 0.26 0.34
-3.0: 0.41 0.25 0.00 0.00 0.01 0.01 0.01 0.18 0.23
-2.8: 0.34 0.21 0.00 0.00 0.01 0.01 0.01 0.18 0.16
-2.6: 0.43 0.28 0.00 0.00 0.01 0.01 0.01 0.26 0.18
-2.4: 0.53 0.35 0.01 0.00 0.01 0.01 0.01 0.31 0.22
-2.2: 0.72 0.48 0.01 0.01 0.01 0.01 0.01 0.48 0.24
-2.0: 0.96 0.66 0.00 0.01 0.01 0.01 0.01 0.57 0.39
-1.8: 1.12 0.79 0.00 0.01 0.01 0.01 0.01 0.59 0.53
-1.6: 1.00 0.72 0.00 0.01 0.01 0.00 0.01 0.40 0.60
-1.4: 0.73 0.54 0.00 0.01 0.01 0.00 0.00 0.28 0.45
-1.2: 0.59 0.44 0.00 0.00 0.01 0.00 0.00 0.28 0.31
-1.0: 0.55 0.40 0.00 0.00 0.03 0.00 0.00 0.30 0.25
-0.8: 0.49 0.34 0.00 0.00 0.04 0.00 0.00 0.25 0.24
-0.6: 0.38 0.24 0.00 0.00 0.06 0.00 0.00 0.19 0.19
-0.4: 0.28 0.15 0.00 0.00 0.08 0.00 0.00 0.20 0.07
-0.2: 0.21 0.09 0.00 0.00 0.09 0.00 0.00 0.21 0.00
0.0: 0.16 0.07 0.00 0.00 0.07 0.00 0.00 0.16 0.00
0.2: 0.01 0.00 0.00 0.00 0.00 0.00 0.00 0.01 0.00
0.4: 0.05 0.01 0.00 0.00 0.02 0.00 0.00 0.00 0.05
0.6: 0.11 0.02 0.00 0.00 0.05 0.01 0.00 0.00 0.11
0.8: 0.07 0.02 0.00 0.00 0.03 0.00 0.00 0.00 0.07
1.0: 0.13 0.03 0.00 0.00 0.07 0.00 0.00 0.00 0.13
1.2: 0.14 0.03 0.00 0.00 0.07 0.00 0.00 0.00 0.14
1.4: 0.12 0.03 0.00 0.00 0.07 0.00 0.00 0.00 0.12
1.6: 0.10 0.03 0.00 0.00 0.05 0.00 0.00 0.00 0.10
1.8: 0.23 0.06 0.00 0.00 0.13 0.00 0.00 0.05 0.19
2.0: 0.14 0.03 0.00 0.00 0.08 0.00 0.00 0.05 0.09
2.2: 0.03 0.01 0.00 0.00 0.01 0.01 0.00 0.03 0.00
2.4: 0.10 0.01 0.00 0.00 0.02 0.03 0.01 0.07 0.02
2.6: 0.16 0.03 0.00 0.00 0.06 0.03 0.01 0.08 0.08
2.8: 0.21 0.03 0.00 0.00 0.05 0.06 0.02 0.13 0.08
3.0: 0.29 0.05 0.00 0.00 0.05 0.10 0.03 0.15 0.13
3.2: 0.31 0.06 0.00 0.00 0.06 0.10 0.03 0.18 0.13
3.4: 0.44 0.08 0.00 0.00 0.06 0.16 0.05 0.24 0.20
3.6: 0.40 0.08 0.00 0.00 0.06 0.14 0.04 0.16 0.24
3.8: 0.30 0.06 0.00 0.00 0.05 0.10 0.03 0.13 0.17
4.0: 0.37 0.08 0.00 0.00 0.05 0.13 0.04 0.18 0.18
4.2: 0.41 0.09 0.00 0.00 0.06 0.10 0.09 0.21 0.20
4.4: 0.36 0.07 0.00 0.00 0.03 0.07 0.12 0.16 0.20
4.6: 0.26 0.06 0.00 0.00 0.04 0.04 0.09 0.12 0.14
4.8: 0.40 0.08 0.00 0.00 0.05 0.04 0.16 0.24 0.16
5.0: 0.43 0.09 0.00 0.00 0.03 0.05 0.19 0.16 0.26
5.2: 0.24 0.05 0.00 0.00 0.01 0.02 0.12 0.11 0.12
5.4: 0.38 0.08 0.00 0.00 0.03 0.04 0.18 0.17 0.21
5.6: 0.16 0.03 0.00 0.00 0.02 0.02 0.07 0.04 0.13
5.8: 0.01 0.00 0.00 0.00 0.00 0.00 0.00 0.00 0.01
6.4: 0.03 0.00 0.00 0.00 0.00 0.01 0.00 0.02 0.01
6.6: 0.11 0.01 0.00 0.00 0.00 0.06 0.02 0.06 0.05
6.8: 0.08 0.01 0.00 0.00 0.00 0.04 0.01 0.03 0.04
7.0: 0.07 0.01 0.00 0.00 0.00 0.03 0.01 0.05 0.03
7.2: 0.16 0.02 0.01 0.00 0.00 0.07 0.03 0.09 0.07
7.4: 0.17 0.02 0.01 0.00 0.00 0.07 0.02 0.08 0.09
7.6: 0.17 0.02 0.01 0.00 0.01 0.06 0.02 0.09 0.08
7.8: 0.16 0.02 0.02 0.00 0.00 0.05 0.02 0.07 0.09
8.0: 0.09 0.01 0.02 0.00 0.00 0.02 0.01 0.04 0.05
8.2: 0.17 0.02 0.02 0.02 0.00 0.03 0.02 0.09 0.07
8.4: 0.22 0.02 0.03 0.03 0.00 0.04 0.02 0.12 0.10
8.6: 0.27 0.03 0.03 0.05 0.00 0.04 0.02 0.14 0.14
8.8: 0.26 0.03 0.04 0.05 0.00 0.03 0.02 0.13 0.13
9.0: 0.31 0.03 0.04 0.08 0.00 0.02 0.03 0.16 0.15
9.2: 0.41 0.04 0.05 0.12 0.00 0.02 0.03 0.22 0.20
9.4: 0.55 0.05 0.06 0.19 0.00 0.02 0.03 0.29 0.26
9.6: 0.66 0.06 0.07 0.24 0.00 0.01 0.03 0.34 0.32

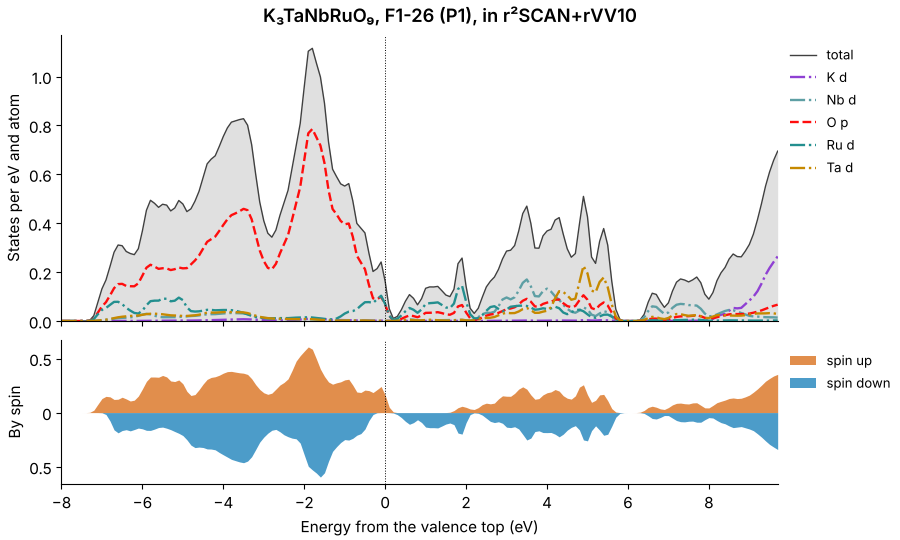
Density of states of F1-26, smeared by 0.1 eV. The gap on the k-mesh is 0.33 eV. The valence top has most weight on O p, and the conduction bottom on Ru d. No bands along a path were calculated for this cell of 45 atoms.

F1-SQS, a special quasirandom structure of polymorph F1, has 45 atoms in the cell that was calculated.
Its relaxation, from the learned potential's structure, with the volume in Å³/atom, the pressure in GPa, the largest force in eV/Å and the energy in meV/atom above the last step's:
12.236 +2.06 1.134 +4.30
12.366 +0.05 0.571 +1.09
12.372 -0.09 0.204 +0.40
12.366 +0.03 0.124 +0.35
12.369 +0.04 0.071 +0.30
12.385 +0.07 0.173 +0.14
12.387 +0.05 0.121 +0.08
12.400 -0.01 0.072 +0.03
12.395 -0.10 0.075 +0.03
12.392 +0.02 0.055 +0.01
12.392 +0.06 0.039 0.00
Relaxed:
P1; a 8.833, b 8.834, c 8.878, α 66.5, β 66.2, γ 66.5
K 0.002 0.005 0.999
K 0.785 0.446 0.109
K 0.556 0.892 0.221
K 0.327 0.338 0.333
K 0.110 0.779 0.444
K 0.894 0.229 0.550
K 0.673 0.668 0.663
K 0.441 0.116 0.779
K 0.219 0.555 0.892
Ta 0.615 0.278 0.944
Ta 0.727 0.056 0.388
Ta 0.502 0.501 0.502
Nb 0.836 0.831 0.836
Nb 0.389 0.721 0.061
Nb 0.280 0.945 0.616
Ru 0.058 0.389 0.724
Ru 0.170 0.166 0.170
Ru 0.945 0.613 0.279
O 0.109 0.286 0.934
O 0.834 0.339 0.829
O 0.165 0.176 0.662
O 0.888 0.726 0.055
O 0.608 0.783 0.943
O 0.945 0.614 0.774
O 0.667 0.173 0.163
O 0.387 0.228 0.054
O 0.722 0.060 0.887
O 0.442 0.617 0.276
O 0.163 0.672 0.165
O 0.498 0.508 0.998
O 0.220 0.065 0.379
O 0.948 0.117 0.273
O 0.274 0.955 0.109
O 0.999 0.507 0.492
O 0.722 0.561 0.386
O 0.054 0.397 0.215
O 0.778 0.949 0.609
O 0.501 0.006 0.494
O 0.835 0.836 0.329
O 0.554 0.395 0.721
O 0.276 0.449 0.608
O 0.612 0.282 0.441
O 0.331 0.842 0.828
O 0.055 0.896 0.718
O 0.387 0.729 0.552
K has 12 O at 2.71–2.86 Å; Ta has 6 O at 1.95–2.03 Å; Nb has 6 O at 1.89–2.12 Å; Ru has 6 O at 1.86–2.12 Å.
By those neighbours, the K polyhedra share corners and faces with one another and form a three-dimensional network; the Ta polyhedra share corners with one another and form chains; the Nb polyhedra share corners with one another and form chains; the Ru polyhedra share corners with one another and form chains. All the bonds between cations and anions together form a three-dimensional network.

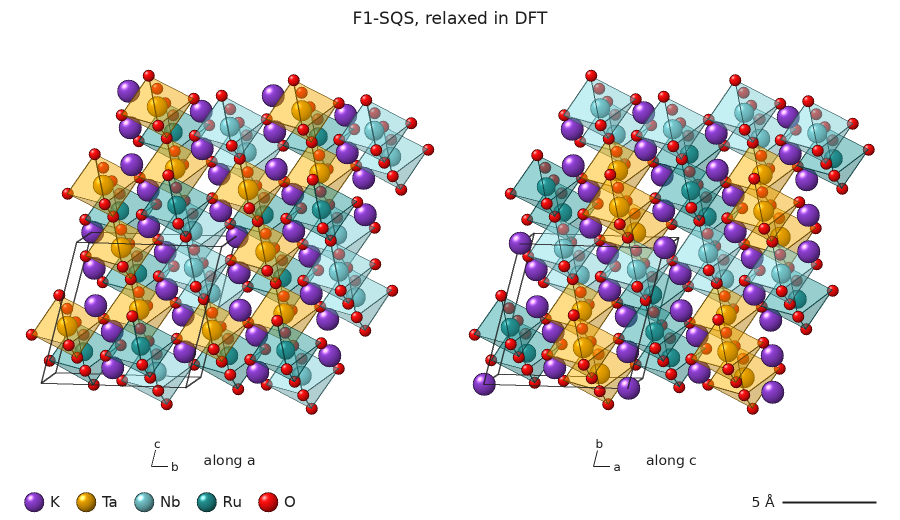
F1-SQS, relaxed in DFT, seen along a (left) and along c (right), with its conventional cell outlined. Polyhedra are drawn round Ta, Nb and Ru, and the bonds of K are left out.

Volume 12.39 Å³/atom. Energy +6.1 meV/atom above DFT's lowest, where the learned potential had +5.3 above its own lowest of these.
On the final k-mesh, 5×5×5, the largest force is 0.042 eV/Å.
The gap is 0.30 eV, and the smallest direct one 0.80 eV.
The valence top lies at k = (0.000, 0.000, 0.400) in the calculated cell's axes in the up spin, and is 50% O p and 48% Ru d. Its inverse masses along x, y and z are 0.25, 0.72 and 0.06 per electron mass.
The conduction bottom lies at k = (0.000, 0.000, 0.000) in the calculated cell's axes in the down spin, and is 61% Ru d, 12% O p, 12% Ta d and 12% Nb d. Its inverse masses along x, y and z are 3.71, 0.22 and 2.97 per electron mass.
The net moment's size is 9.00 μB for the 45 atoms, with O 0.01 to 0.35 and Ru 1.84 in the atoms' spheres.
The relaxation and the bands in r²SCAN+rVV10 took 12003 s on 60 CPU cores (Intel(R) Xeon(R) Processor).
The density of states per eV and atom, smeared by 0.1 eV, against the energy in eV from the valence top. An orbital's share counts only what lies in the atoms' spheres. Energies with no states are left out. Columns: total, O p, K s, K d, Nb d, Ru d, Ta d, up, down.
-7.2: 0.02 0.01 0.00 0.00 0.00 0.01 0.00 0.02 0.00
-7.0: 0.14 0.06 0.00 0.00 0.00 0.05 0.00 0.14 0.00
-6.8: 0.21 0.10 0.00 0.00 0.01 0.06 0.01 0.14 0.07
-6.6: 0.31 0.15 0.00 0.00 0.01 0.08 0.01 0.12 0.19
-6.4: 0.28 0.14 0.00 0.00 0.02 0.05 0.01 0.13 0.15
-6.2: 0.28 0.15 0.00 0.00 0.02 0.03 0.02 0.12 0.16
-6.0: 0.40 0.20 0.00 0.00 0.02 0.04 0.04 0.24 0.16
-5.8: 0.49 0.23 0.00 0.00 0.02 0.08 0.03 0.32 0.17
-5.6: 0.43 0.20 0.00 0.00 0.02 0.08 0.02 0.31 0.12
-5.4: 0.46 0.21 0.00 0.00 0.02 0.09 0.02 0.33 0.13
-5.2: 0.47 0.22 0.00 0.00 0.02 0.08 0.02 0.29 0.18
-5.0: 0.50 0.23 0.01 0.00 0.02 0.09 0.02 0.28 0.22
-4.8: 0.47 0.24 0.01 0.00 0.02 0.04 0.03 0.17 0.30
-4.6: 0.54 0.27 0.01 0.00 0.02 0.04 0.03 0.21 0.32
-4.4: 0.63 0.32 0.01 0.00 0.03 0.04 0.03 0.30 0.33
-4.2: 0.68 0.35 0.01 0.00 0.03 0.04 0.03 0.33 0.34
-4.0: 0.76 0.40 0.01 0.01 0.03 0.05 0.04 0.37 0.40
-3.8: 0.82 0.43 0.00 0.01 0.03 0.04 0.04 0.38 0.43
-3.6: 0.83 0.45 0.00 0.01 0.03 0.04 0.04 0.36 0.46
-3.4: 0.79 0.45 0.00 0.01 0.03 0.03 0.03 0.35 0.45
-3.2: 0.59 0.35 0.00 0.01 0.02 0.02 0.02 0.26 0.33
-3.0: 0.41 0.24 0.00 0.00 0.01 0.01 0.01 0.18 0.22
-2.8: 0.35 0.21 0.00 0.00 0.01 0.01 0.01 0.18 0.16
-2.6: 0.43 0.27 0.00 0.00 0.01 0.01 0.01 0.25 0.18
-2.4: 0.53 0.35 0.01 0.00 0.01 0.01 0.01 0.30 0.22
-2.2: 0.72 0.48 0.01 0.01 0.01 0.01 0.01 0.48 0.24
-2.0: 0.97 0.67 0.00 0.01 0.01 0.02 0.01 0.57 0.39
-1.8: 1.11 0.78 0.00 0.01 0.01 0.01 0.01 0.58 0.52
-1.6: 0.99 0.71 0.00 0.01 0.00 0.01 0.00 0.41 0.58
-1.4: 0.74 0.54 0.00 0.01 0.00 0.01 0.00 0.28 0.45
-1.2: 0.60 0.44 0.00 0.00 0.00 0.01 0.00 0.28 0.32
-1.0: 0.56 0.40 0.00 0.00 0.00 0.03 0.00 0.31 0.25
-0.8: 0.48 0.34 0.00 0.00 0.00 0.04 0.00 0.25 0.23
-0.6: 0.38 0.24 0.00 0.00 0.00 0.06 0.00 0.18 0.19
-0.4: 0.27 0.15 0.00 0.00 0.00 0.07 0.00 0.20 0.08
-0.2: 0.21 0.09 0.00 0.00 0.00 0.09 0.00 0.21 0.00
0.0: 0.17 0.07 0.00 0.00 0.00 0.07 0.00 0.17 0.00
0.2: 0.01 0.00 0.00 0.00 0.00 0.01 0.00 0.01 0.01
0.4: 0.05 0.01 0.00 0.00 0.00 0.02 0.00 0.00 0.05
0.6: 0.11 0.02 0.00 0.00 0.01 0.05 0.01 0.00 0.11
0.8: 0.07 0.02 0.00 0.00 0.00 0.03 0.00 0.00 0.07
1.0: 0.14 0.03 0.00 0.00 0.01 0.07 0.00 0.00 0.14
1.2: 0.13 0.03 0.00 0.00 0.00 0.07 0.00 0.00 0.13
1.4: 0.11 0.03 0.00 0.00 0.00 0.06 0.00 0.00 0.11
1.6: 0.10 0.03 0.00 0.00 0.00 0.06 0.00 0.00 0.10
1.8: 0.22 0.06 0.00 0.00 0.01 0.12 0.00 0.04 0.18
2.0: 0.16 0.04 0.00 0.00 0.00 0.09 0.00 0.05 0.10
2.2: 0.02 0.00 0.00 0.00 0.00 0.01 0.00 0.02 0.00
2.4: 0.07 0.01 0.00 0.00 0.01 0.02 0.01 0.06 0.01
2.6: 0.20 0.03 0.00 0.00 0.05 0.06 0.02 0.14 0.07
2.8: 0.26 0.04 0.00 0.00 0.08 0.05 0.03 0.12 0.13
3.0: 0.29 0.05 0.00 0.00 0.11 0.04 0.03 0.15 0.14
3.2: 0.27 0.05 0.00 0.00 0.08 0.06 0.03 0.13 0.14
3.4: 0.39 0.07 0.00 0.00 0.13 0.07 0.04 0.22 0.16
3.6: 0.35 0.07 0.00 0.00 0.13 0.05 0.04 0.15 0.20
3.8: 0.31 0.06 0.00 0.00 0.09 0.05 0.05 0.14 0.17
4.0: 0.43 0.09 0.00 0.00 0.13 0.06 0.08 0.22 0.21
4.2: 0.41 0.09 0.00 0.00 0.11 0.05 0.08 0.20 0.21
4.4: 0.42 0.09 0.00 0.00 0.10 0.03 0.13 0.20 0.22
4.6: 0.33 0.07 0.00 0.00 0.07 0.04 0.10 0.16 0.17
4.8: 0.37 0.08 0.00 0.00 0.04 0.05 0.14 0.20 0.17
5.0: 0.32 0.07 0.00 0.00 0.04 0.02 0.14 0.14 0.18
5.2: 0.29 0.06 0.00 0.00 0.02 0.02 0.15 0.14 0.15
5.4: 0.30 0.06 0.00 0.00 0.02 0.03 0.14 0.12 0.18
5.6: 0.17 0.04 0.00 0.00 0.01 0.02 0.08 0.05 0.12
5.8: 0.05 0.01 0.00 0.00 0.00 0.00 0.03 0.02 0.03
6.4: 0.01 0.00 0.00 0.00 0.01 0.00 0.00 0.01 0.00
6.6: 0.12 0.01 0.00 0.00 0.06 0.00 0.01 0.07 0.04
6.8: 0.12 0.01 0.00 0.00 0.06 0.00 0.02 0.05 0.07
7.0: 0.14 0.02 0.00 0.00 0.07 0.00 0.02 0.07 0.07
7.2: 0.07 0.01 0.01 0.00 0.03 0.00 0.01 0.03 0.04
7.4: 0.10 0.01 0.01 0.00 0.03 0.00 0.02 0.06 0.04
7.6: 0.15 0.02 0.01 0.00 0.05 0.00 0.03 0.07 0.08
7.8: 0.16 0.02 0.02 0.00 0.04 0.00 0.03 0.09 0.07
8.0: 0.17 0.02 0.02 0.00 0.04 0.00 0.03 0.08 0.09
8.2: 0.18 0.02 0.02 0.02 0.04 0.00 0.03 0.09 0.09
8.4: 0.21 0.02 0.03 0.03 0.04 0.00 0.02 0.11 0.10
8.6: 0.26 0.03 0.03 0.05 0.04 0.00 0.02 0.13 0.13
8.8: 0.27 0.03 0.04 0.05 0.03 0.00 0.03 0.14 0.13
9.0: 0.33 0.03 0.04 0.09 0.03 0.00 0.03 0.17 0.16
9.2: 0.44 0.04 0.05 0.12 0.03 0.00 0.03 0.23 0.21
9.4: 0.55 0.05 0.07 0.18 0.02 0.00 0.03 0.28 0.27
9.6: 0.64 0.06 0.07 0.24 0.02 0.00 0.03 0.33 0.31

F2-1, one ordering of polymorph F2, has 60 atoms in the cell that was calculated.
Its relaxation, from the learned potential's structure, with the volume in Å³/atom, the pressure in GPa, the largest force in eV/Å and the energy in meV/atom above the last step's:
12.632 +1.71 1.105 +4.59
12.677 +0.45 1.208 +5.51
12.704 -0.39 0.567 +0.80
12.702 +0.07 0.354 +0.29
12.690 -0.01 0.135 +0.03
12.687 +0.03 0.062 +0.01
12.688 0.00 0.014 0.00
Relaxed:
P1; a 6.901, b 9.722, c 11.698, α 82.1, β 78.4, γ 89.4
K 0.911 0.429 0.876
K 0.824 0.888 0.125
K 0.406 0.679 0.372
K 0.329 0.638 0.630
K 0.577 0.761 0.875
K 0.492 0.225 0.123
K 0.070 0.018 0.371
K 0.990 0.963 0.630
K 0.244 0.093 0.877
K 0.159 0.555 0.125
K 0.744 0.353 0.371
K 0.664 0.300 0.629
Ta 0.075 0.761 0.875
Ta 0.321 0.886 0.124
Ta 0.738 0.093 0.878
Ta 0.997 0.224 0.122
Nb 0.567 0.026 0.367
Nb 0.416 0.432 0.878
Nb 0.660 0.556 0.128
Nb 0.169 0.292 0.635
Ru 0.831 0.630 0.632
Ru 0.236 0.354 0.368
Ru 0.496 0.962 0.633
Ru 0.905 0.688 0.370
O 0.159 0.054 0.124
O 0.867 0.658 0.000
O 0.383 0.914 0.505
O 0.018 0.734 0.500
O 0.409 0.183 0.364
O 0.443 0.946 0.253
O 0.282 0.864 0.754
O 0.909 0.929 0.878
O 0.199 0.823 0.002
O 0.787 0.118 0.251
O 0.985 0.473 0.635
O 0.953 0.700 0.751
O 0.825 0.388 0.123
O 0.532 0.992 0.003
O 0.049 0.253 0.495
O 0.684 0.064 0.505
O 0.081 0.514 0.361
O 0.115 0.285 0.246
O 0.947 0.198 0.750
O 0.575 0.262 0.876
O 0.867 0.158 0.000
O 0.453 0.453 0.246
O 0.653 0.803 0.639
O 0.618 0.032 0.755
O 0.493 0.722 0.123
O 0.201 0.324 0.997
O 0.718 0.584 0.501
O 0.351 0.402 0.495
O 0.749 0.844 0.365
O 0.781 0.617 0.250
O 0.618 0.532 0.751
O 0.241 0.594 0.876
O 0.535 0.493 0.998
O 0.117 0.785 0.250
O 0.324 0.133 0.636
O 0.290 0.370 0.746
K has 11 or 12 O at 2.67–3.02 Å; Ta has 6 O at 1.96–2.04 Å; Nb has 6 O at 1.87–2.16 Å; Ru has 6 O at 1.85–2.07 Å.
By those neighbours, the K polyhedra share corners, edges and faces with one another and form a three-dimensional network; the Ta polyhedra share corners with one another and form chains; the Nb polyhedra share corners with one another and form isolated groups; the Ru polyhedra share corners and edges with one another and form isolated groups. All the bonds between cations and anions together form a three-dimensional network.

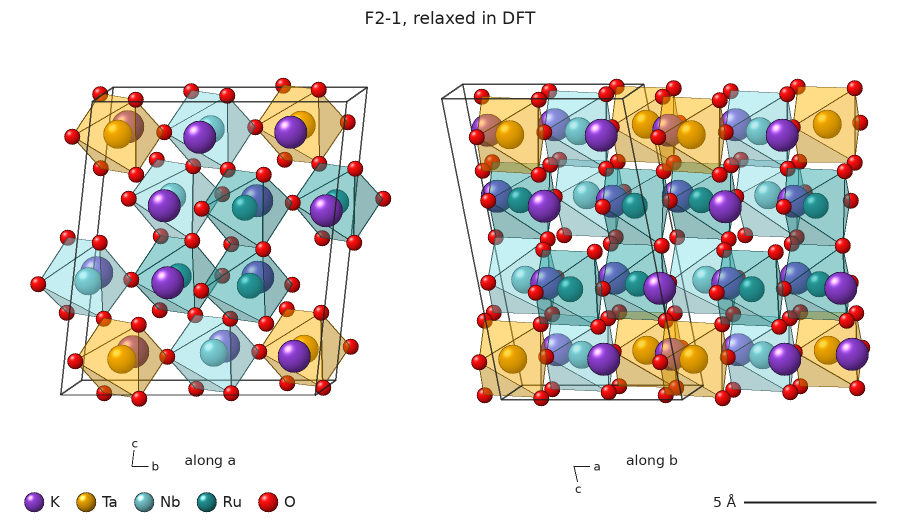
F2-1, relaxed in DFT, seen along a (left) and along b (right), with its conventional cell outlined. Polyhedra are drawn round Ta, Nb and Ru, and the bonds of K are left out.

Volume 12.69 Å³/atom. Energy +11.0 meV/atom above DFT's lowest, where the learned potential had +8.1 above its own lowest of these.
On the final k-mesh, 4×3×2, the largest force is 0.075 eV/Å.
The gap is 0.37 eV, and the smallest direct one 1.10 eV.
The valence top lies at k = (0.500, 0.000, 0.500) in the calculated cell's axes in the up spin, and is 53% O p and 44% Ru d. Its inverse masses along x, y and z are 0.21, 0.36 and 0.01 per electron mass.
The conduction bottom lies at k = (0.000, 0.000, 0.500) in the calculated cell's axes in the down spin, and is 61% Ru d, 19% O p, 10% Nb d and 7% Ta d. Its inverse masses along x, y and z are 1.17, 1.97 and 1.36 per electron mass.
The net moment's size is 12.00 μB for the 60 atoms, with O 0.00 to 0.36 and Ru 1.88 to 1.90 in the atoms' spheres.
The relaxation and the bands in r²SCAN+rVV10 took 4283 s on 60 CPU cores (AMD EPYC).
The density of states per eV and atom, smeared by 0.1 eV, against the energy in eV from the valence top. An orbital's share counts only what lies in the atoms' spheres. Energies with no states are left out. Columns: total, O p, K s, K d, Nb d, Ru d, Ta d, up, down.
-7.2: 0.02 0.01 0.00 0.00 0.00 0.01 0.00 0.02 0.00
-7.0: 0.08 0.04 0.00 0.00 0.00 0.03 0.00 0.08 0.00
-6.8: 0.17 0.08 0.00 0.00 0.01 0.05 0.00 0.12 0.04
-6.6: 0.22 0.10 0.00 0.00 0.01 0.06 0.01 0.12 0.10
-6.4: 0.49 0.23 0.00 0.00 0.02 0.10 0.03 0.30 0.19
-6.2: 0.48 0.24 0.00 0.00 0.02 0.07 0.04 0.24 0.24
-6.0: 0.43 0.21 0.00 0.00 0.02 0.07 0.03 0.26 0.17
-5.8: 0.45 0.21 0.00 0.00 0.02 0.08 0.02 0.31 0.15
-5.6: 0.46 0.22 0.00 0.00 0.02 0.07 0.02 0.28 0.18
-5.4: 0.50 0.23 0.00 0.00 0.02 0.08 0.02 0.28 0.22
-5.2: 0.53 0.24 0.00 0.00 0.02 0.09 0.02 0.27 0.25
-5.0: 0.45 0.21 0.01 0.00 0.02 0.06 0.02 0.20 0.25
-4.8: 0.53 0.26 0.01 0.00 0.02 0.05 0.03 0.21 0.32
-4.6: 0.61 0.31 0.01 0.00 0.03 0.04 0.03 0.29 0.32
-4.4: 0.61 0.32 0.01 0.00 0.03 0.04 0.03 0.27 0.35
-4.2: 0.64 0.34 0.01 0.00 0.03 0.03 0.03 0.31 0.33
-4.0: 0.75 0.40 0.00 0.01 0.03 0.04 0.04 0.39 0.36
-3.8: 0.83 0.45 0.00 0.01 0.03 0.04 0.04 0.42 0.41
-3.6: 0.80 0.45 0.00 0.01 0.03 0.03 0.03 0.35 0.45
-3.4: 0.64 0.37 0.00 0.01 0.02 0.02 0.02 0.28 0.37
-3.2: 0.50 0.29 0.00 0.00 0.01 0.02 0.02 0.23 0.27
-3.0: 0.45 0.27 0.00 0.00 0.01 0.02 0.01 0.24 0.21
-2.8: 0.47 0.30 0.00 0.00 0.01 0.02 0.01 0.26 0.21
-2.6: 0.53 0.34 0.00 0.00 0.01 0.01 0.01 0.29 0.24
-2.4: 0.70 0.47 0.00 0.00 0.01 0.02 0.01 0.40 0.30
-2.2: 0.89 0.61 0.00 0.01 0.01 0.02 0.01 0.52 0.37
-2.0: 1.07 0.75 0.00 0.01 0.01 0.02 0.01 0.57 0.50
-1.8: 1.09 0.78 0.00 0.01 0.01 0.01 0.01 0.54 0.55
-1.6: 0.82 0.60 0.00 0.01 0.00 0.01 0.00 0.35 0.47
-1.4: 0.61 0.45 0.00 0.00 0.00 0.01 0.00 0.26 0.35
-1.2: 0.57 0.41 0.00 0.00 0.00 0.03 0.00 0.26 0.31
-1.0: 0.54 0.37 0.00 0.00 0.00 0.05 0.00 0.30 0.24
-0.8: 0.27 0.18 0.00 0.00 0.00 0.03 0.00 0.12 0.16
-0.6: 0.28 0.16 0.00 0.00 0.00 0.07 0.00 0.18 0.10
-0.4: 0.19 0.08 0.00 0.00 0.00 0.07 0.00 0.18 0.01
-0.2: 0.22 0.09 0.00 0.00 0.00 0.09 0.00 0.22 0.00
0.0: 0.10 0.04 0.00 0.00 0.00 0.04 0.00 0.10 0.00
0.2: 0.01 0.00 0.00 0.00 0.00 0.00 0.00 0.00 0.00
0.4: 0.03 0.01 0.00 0.00 0.00 0.01 0.00 0.00 0.03
0.6: 0.09 0.02 0.00 0.00 0.00 0.05 0.00 0.00 0.09
0.8: 0.10 0.02 0.00 0.00 0.00 0.06 0.00 0.00 0.10
1.0: 0.09 0.02 0.00 0.00 0.00 0.05 0.00 0.00 0.09
1.2: 0.19 0.05 0.00 0.00 0.01 0.10 0.00 0.00 0.19
1.4: 0.16 0.04 0.00 0.00 0.00 0.09 0.00 0.00 0.16
1.6: 0.08 0.02 0.00 0.00 0.00 0.04 0.00 0.00 0.08
1.8: 0.20 0.05 0.00 0.00 0.01 0.11 0.00 0.00 0.20
2.0: 0.08 0.02 0.00 0.00 0.00 0.04 0.00 0.02 0.06
2.2: 0.05 0.01 0.00 0.00 0.01 0.02 0.00 0.05 0.00
2.4: 0.13 0.02 0.00 0.00 0.03 0.02 0.02 0.11 0.01
2.6: 0.23 0.03 0.00 0.00 0.07 0.03 0.04 0.13 0.10
2.8: 0.23 0.04 0.00 0.00 0.07 0.04 0.03 0.11 0.13
3.0: 0.21 0.04 0.00 0.00 0.05 0.05 0.02 0.13 0.08
3.2: 0.24 0.04 0.00 0.00 0.07 0.04 0.04 0.14 0.10
3.4: 0.43 0.08 0.00 0.00 0.13 0.07 0.05 0.26 0.17
3.6: 0.57 0.12 0.00 0.00 0.19 0.10 0.05 0.33 0.24
3.8: 0.44 0.09 0.00 0.00 0.16 0.06 0.05 0.17 0.27
4.0: 0.38 0.08 0.00 0.00 0.11 0.06 0.06 0.17 0.21
4.2: 0.47 0.10 0.00 0.00 0.12 0.08 0.09 0.17 0.30
4.4: 0.37 0.08 0.00 0.00 0.06 0.06 0.11 0.18 0.19
4.6: 0.34 0.07 0.00 0.00 0.04 0.03 0.14 0.18 0.16
4.8: 0.29 0.06 0.00 0.00 0.03 0.02 0.13 0.16 0.13
5.0: 0.32 0.07 0.00 0.00 0.03 0.02 0.15 0.12 0.20
5.2: 0.19 0.04 0.00 0.00 0.01 0.02 0.08 0.08 0.11
5.4: 0.26 0.05 0.00 0.00 0.02 0.02 0.13 0.11 0.16
5.6: 0.16 0.03 0.00 0.00 0.01 0.01 0.08 0.06 0.09
5.8: 0.02 0.00 0.00 0.00 0.00 0.00 0.01 0.01 0.01
6.4: 0.07 0.01 0.00 0.00 0.03 0.00 0.01 0.04 0.03
6.6: 0.11 0.01 0.00 0.00 0.06 0.00 0.01 0.06 0.06
6.8: 0.11 0.01 0.00 0.00 0.04 0.00 0.03 0.06 0.06
7.0: 0.13 0.01 0.01 0.00 0.04 0.00 0.02 0.07 0.06
7.2: 0.20 0.02 0.02 0.00 0.07 0.00 0.03 0.12 0.09
7.4: 0.23 0.02 0.02 0.01 0.08 0.00 0.03 0.11 0.12
7.6: 0.17 0.02 0.02 0.01 0.06 0.00 0.02 0.08 0.09
7.8: 0.16 0.02 0.02 0.01 0.05 0.00 0.01 0.09 0.08
8.0: 0.23 0.03 0.04 0.04 0.05 0.00 0.01 0.12 0.11
8.2: 0.25 0.02 0.04 0.07 0.03 0.00 0.01 0.12 0.13
8.4: 0.31 0.03 0.04 0.09 0.02 0.00 0.03 0.17 0.14
8.6: 0.48 0.04 0.07 0.15 0.03 0.00 0.04 0.25 0.23
8.8: 0.50 0.05 0.07 0.17 0.03 0.00 0.04 0.25 0.25
9.0: 0.48 0.05 0.04 0.17 0.02 0.00 0.04 0.24 0.24
9.2: 0.57 0.05 0.05 0.23 0.01 0.00 0.03 0.29 0.28

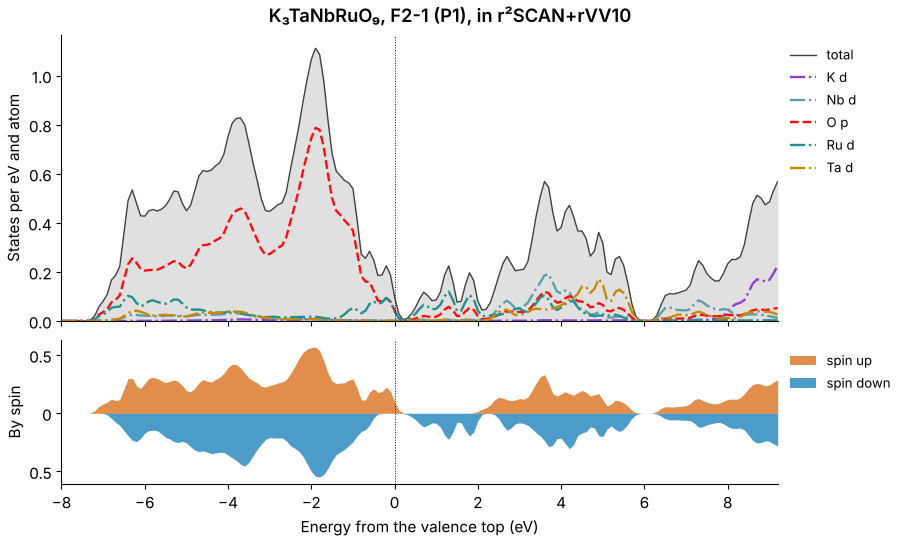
Density of states of F2-1, smeared by 0.1 eV. The gap on the k-mesh is 0.37 eV. The valence top has most weight on O p, and the conduction bottom on Ru d. No bands along a path were calculated for this cell of 60 atoms.

F2-297, an ordering of polymorph F2, has 60 atoms in the cell that was calculated.
Relaxed:
P1; a 6.894, b 9.701, c 11.708, α 82.1, β 78.4, γ 89.2
K 0.909 0.427 0.875
K 0.824 0.892 0.121
K 0.407 0.685 0.371
K 0.329 0.635 0.629
K 0.578 0.765 0.873
K 0.494 0.220 0.122
K 0.075 0.018 0.371
K 0.987 0.965 0.631
K 0.246 0.093 0.876
K 0.158 0.556 0.122
K 0.739 0.346 0.370
K 0.662 0.300 0.630
Ta 0.413 0.428 0.874
Ta 0.238 0.353 0.365
Ta 0.077 0.763 0.874
Ta 0.330 0.891 0.122
Nb 0.659 0.555 0.120
Nb 0.163 0.292 0.633
Nb 0.904 0.689 0.365
Nb 0.992 0.221 0.119
Ru 0.575 0.020 0.366
Ru 0.832 0.630 0.632
Ru 0.495 0.963 0.630
Ru 0.742 0.094 0.875
O 0.158 0.054 0.123
O 0.868 0.660 0.002
O 0.384 0.916 0.501
O 0.019 0.732 0.506
O 0.413 0.178 0.364
O 0.450 0.951 0.248
O 0.283 0.865 0.752
O 0.908 0.931 0.877
O 0.201 0.825 0.001
O 0.783 0.118 0.249
O 0.985 0.471 0.639
O 0.952 0.700 0.755
O 0.827 0.389 0.124
O 0.536 0.992 0.999
O 0.045 0.248 0.501
O 0.682 0.067 0.500
O 0.079 0.516 0.362
O 0.113 0.281 0.248
O 0.945 0.196 0.755
O 0.577 0.261 0.878
O 0.865 0.158 0.999
O 0.455 0.451 0.249
O 0.654 0.806 0.638
O 0.622 0.037 0.754
O 0.492 0.721 0.125
O 0.200 0.324 0.000
O 0.716 0.583 0.506
O 0.350 0.399 0.502
O 0.744 0.852 0.365
O 0.778 0.616 0.252
O 0.615 0.532 0.755
O 0.242 0.595 0.878
O 0.534 0.491 0.002
O 0.122 0.788 0.251
O 0.322 0.132 0.637
O 0.286 0.368 0.753
K has 11 or 12 O at 2.67–2.98 Å; Ta has 6 O at 1.91–2.06 Å; Nb has 6 O at 1.89–2.11 Å; Ru has 6 O at 1.86–2.09 Å.
By those neighbours, the K polyhedra share corners, edges and faces with one another and form a three-dimensional network; the Ta polyhedra share corners with one another and form isolated groups; the Nb polyhedra share corners with one another and form isolated groups; the Ru polyhedra share corners and edges with one another and form isolated groups. All the bonds between cations and anions together form a three-dimensional network.
Volume 12.66 Å³/atom. Energy +14.3 meV/atom above DFT's lowest, where the learned potential had +12.0 above its own lowest of these.
On the final k-mesh, 4×3×2, the largest force is 0.034 eV/Å.
The gap is 0.41 eV, and the smallest direct one 1.02 eV.
The valence top lies at k = (0.500, 0.000, 0.500) in the calculated cell's axes in the up spin, and is 49% O p and 48% Ru d. Its inverse masses along x, y and z are 0.17, 0.17 and 0.02 per electron mass.
The conduction bottom lies at k = (0.000, 0.000, 0.500) in the calculated cell's axes in the down spin, and is 59% Ru d, 17% O p, 10% Nb d and 10% Ta d. Its inverse masses along x, y and z are 1.33, 2.17 and 1.62 per electron mass.
The net moment's size is 12.00 μB for the 60 atoms, with O 0.01 to 0.38 and Ru 1.87 to 1.90 in the atoms' spheres.
The relaxation and the bands in r²SCAN+rVV10 took 7762 s on 60 CPU cores (AMD EPYC).

F2-528, an ordering of polymorph F2, has 60 atoms in the cell that was calculated.
Its relaxation, from the learned potential's structure, with the volume in Å³/atom, the pressure in GPa, the largest force in eV/Å and the energy in meV/atom above the last step's:
12.545 +1.95 1.186 +8.05
12.637 +0.38 0.428 +0.82
12.656 +0.06 0.251 +0.29
12.669 -0.03 0.105 +0.06
12.669 +0.04 0.078 +0.02
12.670 +0.02 0.062 0.00
12.670 +0.03 0.039 0.00
Relaxed:
P1; a 6.898, b 9.704, c 11.703, α 82.2, β 78.4, γ 89.1
K 0.909 0.428 0.875
K 0.823 0.892 0.123
K 0.408 0.692 0.368
K 0.324 0.629 0.628
K 0.575 0.761 0.878
K 0.492 0.218 0.123
K 0.081 0.016 0.368
K 0.994 0.967 0.628
K 0.243 0.094 0.878
K 0.160 0.559 0.122
K 0.740 0.347 0.371
K 0.662 0.305 0.629
Ta 0.657 0.556 0.121
Ta 0.495 0.961 0.632
Ta 0.074 0.761 0.877
Ta 0.993 0.221 0.121
Nb 0.409 0.429 0.872
Nb 0.238 0.356 0.365
Nb 0.906 0.694 0.363
Nb 0.746 0.097 0.874
Ru 0.575 0.022 0.366
Ru 0.162 0.296 0.632
Ru 0.830 0.631 0.632
Ru 0.330 0.891 0.120
O 0.161 0.053 0.123
O 0.867 0.659 0.003
O 0.384 0.919 0.495
O 0.019 0.731 0.505
O 0.415 0.179 0.362
O 0.447 0.948 0.244
O 0.280 0.864 0.750
O 0.907 0.928 0.878
O 0.202 0.826 0.001
O 0.785 0.118 0.246
O 0.986 0.469 0.641
O 0.953 0.700 0.756
O 0.827 0.389 0.125
O 0.530 0.989 0.000
O 0.048 0.247 0.506
O 0.684 0.070 0.495
O 0.081 0.515 0.364
O 0.111 0.279 0.253
O 0.948 0.197 0.755
O 0.573 0.260 0.879
O 0.866 0.158 0.001
O 0.455 0.452 0.252
O 0.657 0.800 0.637
O 0.623 0.037 0.747
O 0.491 0.722 0.124
O 0.199 0.325 0.003
O 0.719 0.582 0.505
O 0.351 0.397 0.507
O 0.745 0.852 0.363
O 0.778 0.615 0.253
O 0.615 0.530 0.755
O 0.242 0.595 0.879
O 0.534 0.490 0.003
O 0.121 0.787 0.248
O 0.318 0.136 0.639
O 0.285 0.365 0.755
K has 11 or 12 O at 2.66–3.08 Å; Ta has 6 O at 1.91–2.08 Å; Nb has 6 O at 1.87–2.10 Å; Ru has 6 O at 1.87–2.06 Å.
By those neighbours, the K polyhedra share corners, edges and faces with one another and form a three-dimensional network; the Ta polyhedra share corners with one another and form isolated groups; the Nb polyhedra share corners with one another and form isolated groups; the Ru polyhedra share corners with one another and form isolated groups. All the bonds between cations and anions together form a three-dimensional network.

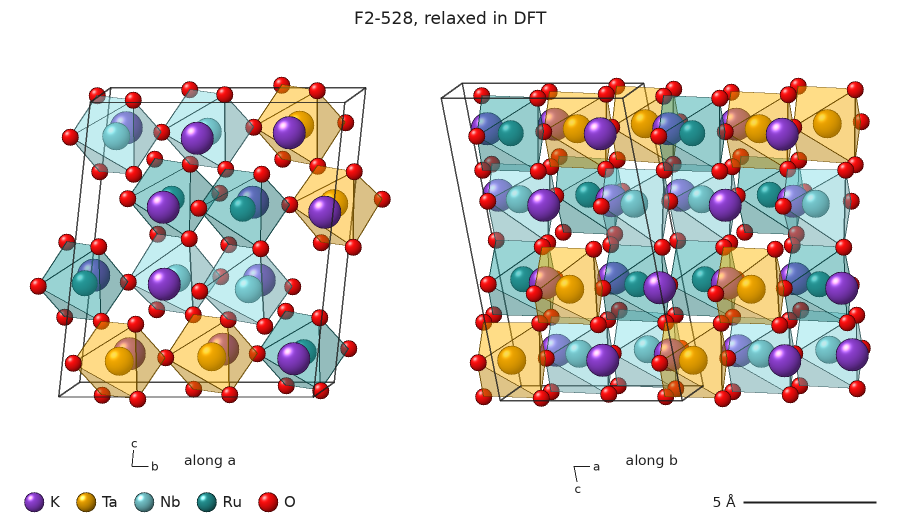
F2-528, relaxed in DFT, seen along a (left) and along b (right), with its conventional cell outlined. Polyhedra are drawn round Ta, Nb and Ru, and the bonds of K are left out.

Volume 12.67 Å³/atom. Energy +14.2 meV/atom above DFT's lowest, where the learned potential had +13.4 above its own lowest of these.
On the final k-mesh, 4×3×2, the largest force is 0.063 eV/Å.
The gap is 0.38 eV, and the smallest direct one 1.12 eV.
The valence top lies at k = (0.500, 0.000, 0.500) in the calculated cell's axes in the up spin, and is 53% O p and 44% Ru d. Its inverse masses along x, y and z are 0.18, 0.24 and 0.01 per electron mass.
The conduction bottom lies at k = (0.000, 0.000, 0.500) in the calculated cell's axes in the down spin, and is 61% Ru d, 14% O p, 12% Nb d and 10% Ta d. Its inverse masses along x, y and z are 1.43, 2.27 and 1.75 per electron mass.
The net moment's size is 12.00 μB for the 60 atoms, with O 0.01 to 0.34 and Ru 1.87 to 1.91 in the atoms' spheres.
The relaxation and the bands in r²SCAN+rVV10 took 7378 s on 60 CPU cores (Intel(R) Xeon(R) Processor).
The density of states per eV and atom, smeared by 0.1 eV, against the energy in eV from the valence top. An orbital's share counts only what lies in the atoms' spheres. Energies with no states are left out. Columns: total, O p, K s, K d, Ru d, Nb d, Ta d, up, down.
-7.2: 0.01 0.01 0.00 0.00 0.00 0.00 0.00 0.01 0.00
-7.0: 0.08 0.04 0.00 0.00 0.02 0.00 0.00 0.07 0.00
-6.8: 0.19 0.09 0.00 0.00 0.06 0.01 0.01 0.14 0.05
-6.6: 0.25 0.12 0.00 0.00 0.06 0.01 0.01 0.11 0.13
-6.4: 0.33 0.16 0.00 0.00 0.07 0.02 0.02 0.17 0.16
-6.2: 0.44 0.22 0.00 0.00 0.07 0.03 0.03 0.24 0.20
-6.0: 0.50 0.24 0.00 0.00 0.08 0.02 0.04 0.31 0.19
-5.8: 0.51 0.23 0.00 0.00 0.10 0.02 0.03 0.35 0.16
-5.6: 0.49 0.22 0.00 0.00 0.10 0.02 0.02 0.33 0.16
-5.4: 0.48 0.22 0.00 0.00 0.09 0.02 0.02 0.29 0.19
-5.2: 0.52 0.24 0.00 0.00 0.08 0.02 0.03 0.26 0.26
-5.0: 0.45 0.22 0.00 0.00 0.05 0.02 0.02 0.18 0.27
-4.8: 0.50 0.25 0.01 0.00 0.04 0.02 0.03 0.19 0.32
-4.6: 0.60 0.30 0.01 0.00 0.04 0.03 0.03 0.28 0.32
-4.4: 0.66 0.34 0.01 0.00 0.04 0.03 0.03 0.30 0.35
-4.2: 0.66 0.34 0.01 0.00 0.04 0.03 0.03 0.31 0.34
-4.0: 0.69 0.37 0.00 0.00 0.04 0.03 0.03 0.34 0.35
-3.8: 0.82 0.44 0.00 0.01 0.04 0.03 0.04 0.41 0.40
-3.6: 0.81 0.45 0.00 0.01 0.03 0.03 0.03 0.37 0.44
-3.4: 0.66 0.38 0.00 0.01 0.02 0.02 0.03 0.28 0.38
-3.2: 0.49 0.29 0.00 0.00 0.02 0.01 0.02 0.22 0.27
-3.0: 0.41 0.25 0.00 0.00 0.01 0.01 0.01 0.20 0.20
-2.8: 0.45 0.28 0.00 0.00 0.01 0.01 0.01 0.23 0.22
-2.6: 0.52 0.34 0.00 0.00 0.01 0.01 0.01 0.31 0.21
-2.4: 0.68 0.45 0.00 0.00 0.01 0.01 0.01 0.39 0.28
-2.2: 0.87 0.60 0.00 0.01 0.02 0.01 0.01 0.51 0.36
-2.0: 1.04 0.73 0.00 0.01 0.02 0.01 0.01 0.58 0.46
-1.8: 1.08 0.77 0.00 0.01 0.01 0.01 0.01 0.54 0.54
-1.6: 0.89 0.65 0.00 0.01 0.01 0.00 0.00 0.38 0.51
-1.4: 0.67 0.49 0.00 0.00 0.01 0.00 0.00 0.26 0.41
-1.2: 0.55 0.40 0.00 0.00 0.01 0.00 0.00 0.25 0.30
-1.0: 0.50 0.35 0.00 0.00 0.04 0.00 0.00 0.27 0.24
-0.8: 0.42 0.26 0.00 0.00 0.07 0.00 0.00 0.22 0.20
-0.6: 0.31 0.18 0.00 0.00 0.07 0.00 0.00 0.20 0.11
-0.4: 0.20 0.09 0.00 0.00 0.08 0.00 0.00 0.19 0.01
-0.2: 0.17 0.07 0.00 0.00 0.07 0.00 0.00 0.17 0.00
0.0: 0.10 0.05 0.00 0.00 0.04 0.00 0.00 0.10 0.00
0.2: 0.01 0.00 0.00 0.00 0.00 0.00 0.00 0.00 0.00
0.4: 0.01 0.00 0.00 0.00 0.01 0.00 0.00 0.00 0.01
0.6: 0.08 0.01 0.00 0.00 0.04 0.01 0.00 0.00 0.08
0.8: 0.13 0.03 0.00 0.00 0.07 0.01 0.01 0.00 0.13
1.0: 0.17 0.04 0.00 0.00 0.09 0.01 0.00 0.00 0.17
1.2: 0.12 0.03 0.00 0.00 0.07 0.00 0.00 0.00 0.12
1.4: 0.11 0.03 0.00 0.00 0.06 0.00 0.00 0.00 0.11
1.6: 0.17 0.04 0.00 0.00 0.09 0.00 0.00 0.00 0.17
1.8: 0.18 0.05 0.00 0.00 0.10 0.00 0.00 0.00 0.17
2.0: 0.04 0.01 0.00 0.00 0.02 0.00 0.00 0.01 0.03
2.2: 0.03 0.01 0.00 0.00 0.02 0.00 0.00 0.03 0.00
2.4: 0.08 0.02 0.00 0.00 0.03 0.01 0.00 0.07 0.00
2.6: 0.14 0.02 0.00 0.00 0.03 0.04 0.02 0.12 0.02
2.8: 0.29 0.04 0.00 0.00 0.04 0.09 0.05 0.16 0.13
3.0: 0.28 0.05 0.00 0.00 0.05 0.08 0.04 0.14 0.14
3.2: 0.36 0.06 0.00 0.00 0.05 0.13 0.04 0.20 0.15
3.4: 0.42 0.08 0.00 0.00 0.08 0.14 0.04 0.21 0.21
3.6: 0.43 0.09 0.00 0.00 0.09 0.13 0.04 0.25 0.18
3.8: 0.33 0.07 0.00 0.00 0.04 0.12 0.04 0.13 0.20
4.0: 0.38 0.08 0.00 0.00 0.05 0.12 0.06 0.19 0.19
4.2: 0.45 0.10 0.00 0.00 0.08 0.11 0.08 0.19 0.26
4.4: 0.48 0.10 0.00 0.00 0.06 0.08 0.15 0.24 0.24
4.6: 0.30 0.06 0.00 0.00 0.02 0.04 0.12 0.15 0.15
4.8: 0.38 0.08 0.00 0.00 0.03 0.03 0.18 0.19 0.19
5.0: 0.36 0.07 0.00 0.00 0.04 0.03 0.16 0.13 0.23
5.2: 0.28 0.06 0.00 0.00 0.02 0.03 0.13 0.14 0.14
5.4: 0.28 0.06 0.00 0.00 0.02 0.03 0.13 0.10 0.18
5.6: 0.04 0.01 0.00 0.00 0.00 0.00 0.02 0.01 0.04
6.4: 0.04 0.00 0.00 0.00 0.00 0.02 0.01 0.03 0.02
6.6: 0.08 0.01 0.00 0.00 0.00 0.04 0.02 0.04 0.04
6.8: 0.10 0.01 0.01 0.00 0.00 0.04 0.02 0.05 0.04
7.0: 0.16 0.01 0.01 0.00 0.00 0.06 0.03 0.09 0.07
7.2: 0.20 0.02 0.02 0.00 0.00 0.07 0.02 0.10 0.10
7.4: 0.18 0.02 0.02 0.00 0.00 0.06 0.02 0.09 0.09
7.6: 0.16 0.02 0.02 0.01 0.00 0.05 0.01 0.08 0.08
7.8: 0.21 0.03 0.02 0.02 0.00 0.06 0.02 0.11 0.10
8.0: 0.25 0.03 0.03 0.03 0.00 0.05 0.03 0.12 0.13
8.2: 0.28 0.03 0.04 0.06 0.00 0.03 0.02 0.14 0.14
8.4: 0.30 0.03 0.04 0.08 0.00 0.03 0.02 0.15 0.15
8.6: 0.43 0.04 0.07 0.14 0.00 0.03 0.02 0.23 0.21
8.8: 0.46 0.04 0.07 0.16 0.00 0.02 0.02 0.23 0.23
9.0: 0.43 0.04 0.04 0.15 0.00 0.01 0.03 0.22 0.21
9.2: 0.53 0.05 0.04 0.21 0.00 0.01 0.02 0.28 0.25

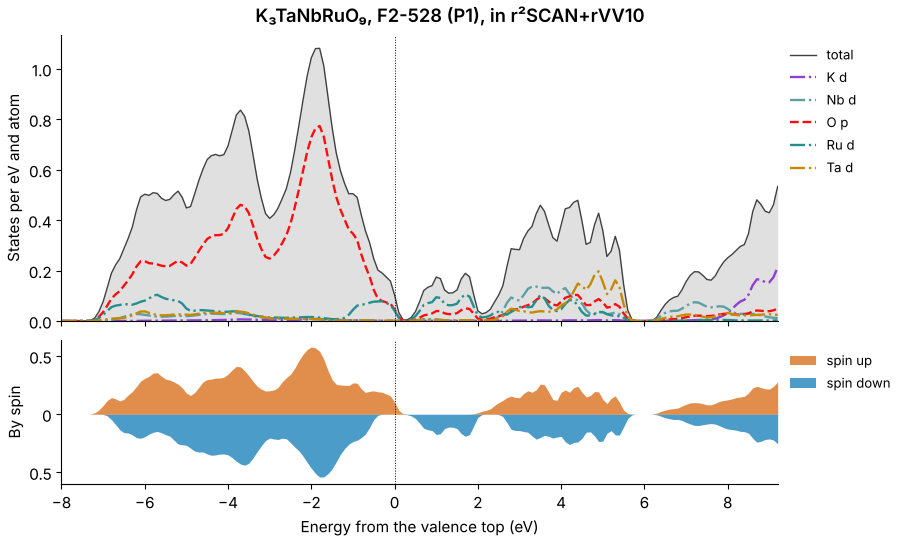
Density of states of F2-528, smeared by 0.1 eV. The gap on the k-mesh is 0.38 eV. The valence top has most weight on O p, and the conduction bottom on Ru d. No bands along a path were calculated for this cell of 60 atoms.
